# Field gradients at the nuclei: CsRbAgBrF2, polymorph F1

The nominal charges in CsRbAgBrF2 are Cs +1, Rb +1, Ag +1, Br -1 and F -1.

A nucleus with a spin above 1/2 isn't spherical, so its energy depends on its direction in the gradient of the electric field at its site. That gradient is a traceless tensor, zero at a cubic site, and comes mostly from the atom's own p and d electrons close to the nucleus. It is therefore a sensitive mark of how a site is bonded. Its principal values are ordered so that |Vxx| ≤ |Vyy| ≤ |Vzz|, and it is described by Vzz and the asymmetry η = |Vxx − Vyy|/|Vzz|. The sign of Vzz means little where η is near 1.

VASP finds the tensor from the all-electron density that the PAW method rebuilds inside each atom. The structures are held as they were relaxed in r²SCAN+rVV10, and the dispersion term, which hardly touches the density, is left out here. Each run is made in r²SCAN and again in LAK, a meta-GGA of another design, and the difference is the error bar. Each functional has its own zero of total energy, so the two energies can't be compared. The bar shows how far a value hangs on the functional, and leaves out the error of the structure, vibrations and spin–orbit coupling. Like atoms' values are averaged. A gradient under 0.005×10²¹ V/m² is within the numerical noise, and gets no η or coupling.

The coupling C_Q = eQVzz/h sets the levels of H = h C_Q [3Iz² − I(I + 1) + η(Ix² − Iy²)]/(4I(2I − 1)), whose transitions in no magnetic field are the lines of quadrupole resonance. Nuclear constants, which are inputs: ⁷⁹Br, spin 3/2, Q = 308.7 mb; ⁸⁷Rb, spin 3/2, Q = 133.5 mb; ¹³³Cs, spin 7/2, Q = -3.43 mb. The usual NMR nuclei of F, Ag have no quadrupole moment, so their gradients split no NMR line.

Ordering of polymorph F1: S1, Pmmn, 12 atoms, standing for orderings with 97% of the polymorph's weight at 300 K.

For reference, AgBr, CsF and RbF are relaxed in the same way and put through the same calculation. They made up the lowest mixture of competing phases at 0 K in the learned potential of the structure search. DFT may favour another mixture, so a sample that split could hold other phases, with other spectra.

## CsRbAgBrF2, polymorph F1, ordering S1

Within 0.02 Å its space group is Pmmn, and its cell of 12 atoms has these vectors in Å, which fix x, y and z: a₁ = (4.3463, 0.0000, 0.0000); a₂ = (0.0000, 6.5777, 0.0000); a₃ = (0.0000, 0.0000, 10.4573). Each atom's number in VASP's tables for this cell (a supercell has its own), its site and its fractional coordinates are:

```
  1 F1    0.00000 0.75738 0.35285
  2 F1    0.00000 0.24262 0.35285
  3 F1    0.50000 0.25738 0.64715
  4 F1    0.50000 0.74262 0.64715
  5 Br1   0.00000 0.50000 0.94789
  6 Br1   0.50000 0.00000 0.05211
  7 Rb1   0.00000 0.50000 0.55760
  8 Rb1   0.50000 0.00000 0.44240
  9 Ag1   0.00000 0.00000 0.18877
 10 Ag1   0.50000 0.50000 0.81123
 11 Cs1   0.00000 0.00000 0.77548
 12 Cs1   0.50000 0.50000 0.22452
```

| Site | Atoms in the cell | Neighbours (within 1.2 times either atom's nearest, as they are or scaled by covalent radii, with no atom but hydrogen between; a cation among anions lists only those) |
| --- | --- | --- |
| F1 | 4 | 1 Ag at 2.34 Å; 3 Rb at 2.73–2.85 Å; 2 Cs at 3.06 Å |
| Br1 | 2 | 2 Ag at 2.60 Å; 4 Cs at 3.62–3.75 Å |
| Rb1 | 2 | 6 F at 2.73–2.85 Å |
| Ag1 | 2 | 2 F at 2.34 Å; 2 Br at 2.60 Å |
| Cs1 | 2 | 4 F at 3.06 Å; 4 Br at 3.62–3.75 Å |

The main run is in r²SCAN, on a 5×4×3 mesh of k-points. Its settings, its last cycles and its gradients are:

```
ENCUT = 600
LASPH = True
EDIFF = 2.4e-06
ISMEAR = 0
SIGMA = 0.03
METAGGA = R2SCAN
LEFG = True

       N       E                     dE             d eps       ncg     rms          rms(c)
DAV:  11    -0.187853900738E+03    0.42211E-05   -0.33454E-05  3840   0.448E-02    0.514E-02
DAV:  12    -0.187853897650E+03    0.30882E-05   -0.77283E-06  2360   0.385E-02    0.322E-02
DAV:  13    -0.187853898281E+03   -0.63141E-06   -0.32884E-06  1872   0.198E-02
   1 F= -.18785390E+03 E0= -.18785390E+03  d E =-.129862E-33

Electric field gradients (V/A^2)
---------------------------------------------------------------------
 ion       V_xx      V_yy      V_zz      V_xy      V_xz      V_yz
---------------------------------------------------------------------
   1     -15.581    -0.015    15.596    -0.000    -0.000   -28.911
   2     -15.581    -0.015    15.596    -0.000     0.000    28.911
   3     -15.581    -0.015    15.596    -0.000     0.000    28.911
   4     -15.581    -0.015    15.596    -0.000     0.000   -28.911
   5     132.436  -168.070    35.634    -0.000     0.000     0.000
   6     132.436  -168.070    35.634     0.000     0.000     0.000
   7      -7.789    -4.409    12.198     0.000    -0.000    -0.000
   8      -7.789    -4.409    12.198    -0.000    -0.000    -0.000
   9     -20.752    49.613   -28.861     0.000    -0.000    -0.000
  10     -20.752    49.613   -28.861    -0.000    -0.000    -0.000
  11     -49.313     5.886    43.427    -0.000    -0.000    -0.000
  12     -49.313     5.886    43.427     0.000     0.000    -0.000
```

For an error bar it is repeated in LAK, on a 5×4×3 mesh of k-points. Its settings, its last cycles and its gradients are:

```
ENCUT = 600
LASPH = True
EDIFF = 2.4e-06
ISMEAR = 0
SIGMA = 0.03
METAGGA = LAK
LEFG = True

       N       E                     dE             d eps       ncg     rms          rms(c)
DAV:  11     0.167176059246E+03    0.15375E-03   -0.68136E-04  3800   0.220E-01    0.925E-02
DAV:  12     0.167176051936E+03   -0.73098E-05   -0.17161E-04  3888   0.949E-02    0.540E-02
DAV:  13     0.167176052176E+03    0.23990E-06   -0.11256E-05  3016   0.269E-02
   1 F= 0.16717605E+03 E0= 0.16717605E+03  d E =-.119076E-18

Electric field gradients (V/A^2)
---------------------------------------------------------------------
 ion       V_xx      V_yy      V_zz      V_xy      V_xz      V_yz
---------------------------------------------------------------------
   1     -12.822    -1.824    14.646    -0.000    -0.000   -24.341
   2     -12.822    -1.824    14.646    -0.000    -0.000    24.341
   3     -12.822    -1.824    14.646    -0.000     0.000    24.341
   4     -12.822    -1.824    14.646    -0.000    -0.000   -24.341
   5     116.284  -149.989    33.705    -0.000    -0.000     0.000
   6     116.284  -149.989    33.705    -0.000     0.000     0.000
   7      -7.366    -4.263    11.628     0.000    -0.000    -0.000
   8      -7.366    -4.263    11.628    -0.000    -0.000    -0.000
   9     -24.743    57.350   -32.607    -0.000    -0.000     0.000
  10     -24.743    57.350   -32.607    -0.000    -0.000    -0.000
  11     -49.306     5.274    44.033     0.000     0.000    -0.000
  12     -49.306     5.274    44.033     0.000     0.000    -0.000
```

At Br1, atom 5 of the table, the tensor's principal values are 35.63, 132.44 and -168.07 V/Å². As 1 V/Å² is 10²⁰ V/m², Vzz = -16.807×10²¹ V/m², and η = |3.563 − (13.244)|/16.807 = 0.58. Its coupling is C_Q = eQVzz/h = 0.02418 × (308.7) × (-16.807) = -125.453 MHz.

| Site | Atoms | Vzz (10²¹ V/m²) | η |
| --- | --- | --- | --- |
| F1 | 4 | +3.774 ± 0.563 | 0.17 ± 0.03 |
| Br1 | 2 | -16.807 ± 1.808 | 0.58 ± 0.03 |
| Rb1 | 2 | +1.220 ± 0.057 | 0.28 ± 0.01 |
| Ag1 | 2 | +4.961 ± 0.774 | 0.16 ± 0.03 |
| Cs1 | 2 | -4.931 ± 0.001 | 0.76 ± 0.02 |

| Site | Nucleus | C_Q (MHz) | Lines with no applied or hyperfine field (MHz) |
| --- | --- | --- | --- |
| Br1 | ⁷⁹Br | -125.5 ± 13.5 | 66.1 |
| Rb1 | ⁸⁷Rb | +3.94 ± 0.18 | 1.99 |
| Cs1 | ¹³³Cs | +0.409 ± <0.001 | 0.064, 0.053, 0.082 |

## AgBr, a competing phase

Within 0.02 Å its space group is Fm-3m, and its cell of 2 atoms has these vectors in Å, which fix x, y and z: a₁ = (0.0000, 2.8698, 2.8698); a₂ = (2.8698, 0.0000, 2.8699); a₃ = (2.8698, 2.8698, 0.0000). Each atom's number in VASP's tables for this cell (a supercell has its own), its site and its fractional coordinates are:

```
  1 Br1   0.50000 0.50000 0.50000
  2 Ag1   0.00000 0.00000 0.00000
```

| Site | Atoms in the cell | Neighbours (within 1.2 times either atom's nearest, as they are or scaled by covalent radii, with no atom but hydrogen between; a cation among anions lists only those) |
| --- | --- | --- |
| Br1 | 1 | 6 Ag at 2.87 Å |
| Ag1 | 1 | 6 Br at 2.87 Å |

The main run is in r²SCAN, on a 7×7×7 mesh of k-points. Its settings, its last cycles and its gradients are:

```
ENCUT = 600
LASPH = True
EDIFF = 4e-07
ISMEAR = 0
SIGMA = 0.03
METAGGA = R2SCAN
LEFG = True

       N       E                     dE             d eps       ncg     rms          rms(c)
DAV:   5    -0.334426977239E+02    0.12451E-04   -0.91903E-05  1744   0.158E-01    0.148E-02
DAV:   6    -0.334427045101E+02   -0.67862E-05   -0.10048E-05  2064   0.220E-02    0.229E-03
DAV:   7    -0.334427041423E+02    0.36780E-06   -0.45982E-07  1664   0.382E-03
   1 F= -.33442704E+02 E0= -.33442704E+02  d E =-.822685E-81

Electric field gradients (V/A^2)
---------------------------------------------------------------------
 ion       V_xx      V_yy      V_zz      V_xy      V_xz      V_yz
---------------------------------------------------------------------
   1       0.000     0.000    -0.000    -0.000    -0.000    -0.000
   2      -0.000    -0.000     0.000     0.000     0.000     0.000
```

For an error bar it is repeated in LAK, on a 7×7×7 mesh of k-points. Its settings, its last cycles and its gradients are:

```
ENCUT = 600
LASPH = True
EDIFF = 4e-07
ISMEAR = 0
SIGMA = 0.03
METAGGA = LAK
LEFG = True

       N       E                     dE             d eps       ncg     rms          rms(c)
DAV:   8     0.455442026607E+02   -0.53475E-06   -0.14043E-06  1728   0.118E-02    0.126E-03
DAV:   9     0.455442030681E+02    0.40738E-06   -0.10099E-07  1200   0.370E-03    0.172E-04
DAV:  10     0.455442032017E+02    0.13360E-06   -0.12575E-08  1168   0.806E-04
   1 F= 0.45544203E+02 E0= 0.45544203E+02  d E =-.109530E-13

Electric field gradients (V/A^2)
---------------------------------------------------------------------
 ion       V_xx      V_yy      V_zz      V_xy      V_xz      V_yz
---------------------------------------------------------------------
   1       0.000     0.000    -0.000    -0.001    -0.001    -0.001
   2      -0.000    -0.000     0.000     0.002     0.002     0.002
```

Every gradient is under 0.005×10²¹ V/m², which is the numerical noise.

| Site | Atoms | Vzz (10²¹ V/m²) | η |
| --- | --- | --- | --- |
| Br1 | 1 | +0.000 ± <0.001 | none |
| Ag1 | 1 | +0.000 ± <0.001 | none |

## CsF, a competing phase

Within 0.02 Å its space group is Fm-3m, and its cell of 2 atoms has these vectors in Å, which fix x, y and z: a₁ = (0.0000, 2.9773, 2.9773); a₂ = (2.9773, 0.0000, 2.9773); a₃ = (2.9773, 2.9773, 0.0000). Each atom's number in VASP's tables for this cell (a supercell has its own), its site and its fractional coordinates are:

```
  1 F1    0.50000 0.50000 0.50000
  2 Cs1   0.00000 0.00000 0.00000
```

| Site | Atoms in the cell | Neighbours (within 1.2 times either atom's nearest, as they are or scaled by covalent radii, with no atom but hydrogen between; a cation among anions lists only those) |
| --- | --- | --- |
| F1 | 1 | 6 Cs at 2.98 Å |
| Cs1 | 1 | 6 F at 2.98 Å |

The main run is in r²SCAN, on a 7×7×7 mesh of k-points. Its settings, its last cycles and its gradients are:

```
ENCUT = 600
LASPH = True
EDIFF = 4e-07
ISMEAR = 0
SIGMA = 0.03
METAGGA = R2SCAN
LEFG = True

       N       E                     dE             d eps       ncg     rms          rms(c)
DAV:   4    -0.355155933007E+02   -0.46964E-04   -0.40415E-05  1056   0.663E-02    0.650E-02
DAV:   5    -0.355155942800E+02   -0.97933E-06   -0.32651E-06  1008   0.186E-02    0.679E-03
DAV:   6    -0.355155943121E+02   -0.32031E-07   -0.10446E-06  1024   0.118E-02
   1 F= -.35515594E+02 E0= -.35515594E+02  d E =-.666646E-28

Electric field gradients (V/A^2)
---------------------------------------------------------------------
 ion       V_xx      V_yy      V_zz      V_xy      V_xz      V_yz
---------------------------------------------------------------------
   1       0.000     0.000    -0.000     0.005     0.005     0.005
   2       0.000     0.000    -0.000    -0.000    -0.000    -0.000
```

For an error bar it is repeated in LAK, on a 7×7×7 mesh of k-points. Its settings, its last cycles and its gradients are:

```
ENCUT = 600
LASPH = True
EDIFF = 4e-07
ISMEAR = 0
SIGMA = 0.03
METAGGA = LAK
LEFG = True

       N       E                     dE             d eps       ncg     rms          rms(c)
DAV:   6     0.278091428409E+02   -0.72258E-06   -0.12421E-05   800   0.452E-02    0.263E-02
DAV:   7     0.278091419632E+02   -0.87772E-06   -0.94933E-07  1120   0.102E-02    0.990E-03
DAV:   8     0.278091416596E+02   -0.30355E-06   -0.57346E-08   576   0.286E-03
   1 F= 0.27809142E+02 E0= 0.27809142E+02  d E =-.418032E-22

Electric field gradients (V/A^2)
---------------------------------------------------------------------
 ion       V_xx      V_yy      V_zz      V_xy      V_xz      V_yz
---------------------------------------------------------------------
   1       0.000     0.000    -0.000     0.005     0.005     0.005
   2       0.000     0.000    -0.000    -0.000    -0.000    -0.000
```

Every gradient is under 0.005×10²¹ V/m², which is the numerical noise.

| Site | Atoms | Vzz (10²¹ V/m²) | η |
| --- | --- | --- | --- |
| F1 | 1 | +0.001 ± <0.001 | none |
| Cs1 | 1 | +0.000 ± <0.001 | none |

## RbF, a competing phase

Within 0.02 Å its space group is Fm-3m, and its cell of 2 atoms has these vectors in Å, which fix x, y and z: a₁ = (0.0000, 2.7977, 2.7977); a₂ = (2.7977, 0.0000, 2.7977); a₃ = (2.7977, 2.7977, 0.0000). Each atom's number in VASP's tables for this cell (a supercell has its own), its site and its fractional coordinates are:

```
  1 F1    0.50000 0.50000 0.50000
  2 Rb1   0.00000 0.00000 0.00000
```

| Site | Atoms in the cell | Neighbours (within 1.2 times either atom's nearest, as they are or scaled by covalent radii, with no atom but hydrogen between; a cation among anions lists only those) |
| --- | --- | --- |
| F1 | 1 | 6 Rb at 2.80 Å |
| Rb1 | 1 | 6 F at 2.80 Å |

The main run is in r²SCAN, on a 7×7×7 mesh of k-points. Its settings, its last cycles and its gradients are:

```
ENCUT = 600
LASPH = True
EDIFF = 4e-07
ISMEAR = 0
SIGMA = 0.03
METAGGA = R2SCAN
LEFG = True

       N       E                     dE             d eps       ncg     rms          rms(c)
DAV:   7    -0.250095517118E+02   -0.61110E-06   -0.28218E-06   768   0.132E-02    0.725E-02
DAV:   8    -0.250095512787E+02    0.43307E-06   -0.48469E-07  1056   0.586E-03    0.188E-02
DAV:   9    -0.250095512515E+02    0.27256E-07   -0.65251E-08   544   0.204E-03
   1 F= -.25009551E+02 E0= -.25009551E+02  d E =-.120662E-27

Electric field gradients (V/A^2)
---------------------------------------------------------------------
 ion       V_xx      V_yy      V_zz      V_xy      V_xz      V_yz
---------------------------------------------------------------------
   1       0.000     0.000    -0.000     0.015     0.015     0.015
   2       0.000     0.000    -0.000    -0.000    -0.000    -0.000
```

For an error bar it is repeated in LAK, on a 7×7×7 mesh of k-points. Its settings, its last cycles and its gradients are:

```
ENCUT = 600
LASPH = True
EDIFF = 4e-07
ISMEAR = 0
SIGMA = 0.03
METAGGA = LAK
LEFG = True

       N       E                     dE             d eps       ncg     rms          rms(c)
DAV:  15     0.102298344522E+02    0.92060E-05   -0.22447E-05   960   0.318E-02    0.632E-02
DAV:  16     0.102298360211E+02    0.15689E-05   -0.18649E-06  1008   0.114E-02    0.128E-02
DAV:  17     0.102298363828E+02    0.36175E-06   -0.13433E-07   720   0.320E-03
   1 F= 0.10229836E+02 E0= 0.10229836E+02  d E =-.518067E-12

Electric field gradients (V/A^2)
---------------------------------------------------------------------
 ion       V_xx      V_yy      V_zz      V_xy      V_xz      V_yz
---------------------------------------------------------------------
   1       0.000     0.000    -0.000     0.012     0.012     0.012
   2       0.000     0.000    -0.000     0.000     0.000     0.000
```

Every gradient is under 0.005×10²¹ V/m², which is the numerical noise.

| Site | Atoms | Vzz (10²¹ V/m²) | η |
| --- | --- | --- | --- |
| F1 | 1 | +0.003 ± 0.001 | none |
| Rb1 | 1 | +0.000 ± <0.001 | none |

## Pictures

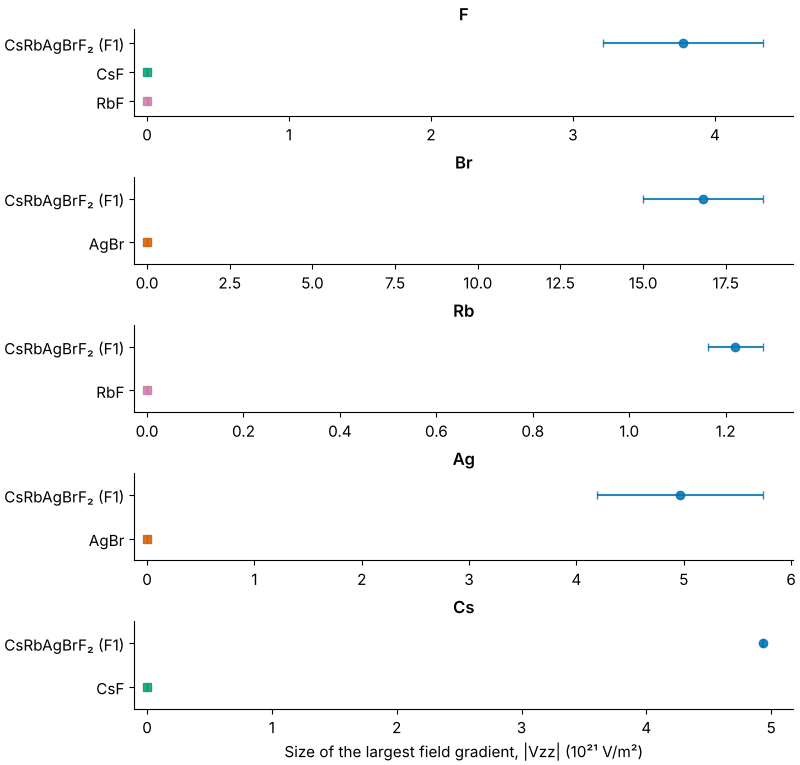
The size of the largest principal field gradient, |Vzz|, at each site of CsRbAgBrF2 (F1), as circles, and of its competing phases, as squares, in VASP's r²SCAN. A bar is the change to LAK. Each element has its own scale.

## Wall times

Each is the whole time from the start to the converged result. Like runs can differ several times over from one machine to another.

```
VASP, r²SCAN, field gradients, CsRbAgBrF2 (S1), 12 atoms, 600 eV, 5×4×3 k-points: 1.9 min on 16 virtual CPU cores (AMD EPYC)
VASP, LAK, field gradients, CsRbAgBrF2 (S1), 12 atoms, 600 eV, 5×4×3 k-points: 2.2 min on 16 virtual CPU cores (AMD EPYC)
VASP, r²SCAN, field gradients, AgBr, 2 atoms, 600 eV, 7×7×7 k-points: 0.25 min on 16 virtual CPU cores (AMD EPYC)
VASP, LAK, field gradients, AgBr, 2 atoms, 600 eV, 7×7×7 k-points: 0.27 min on 16 virtual CPU cores (AMD EPYC)
VASP, r²SCAN, field gradients, CsF, 2 atoms, 600 eV, 7×7×7 k-points: 0.17 min on 16 virtual CPU cores (AMD EPYC)
VASP, LAK, field gradients, CsF, 2 atoms, 600 eV, 7×7×7 k-points: 0.32 min on 16 virtual CPU cores (AMD EPYC)
VASP, r²SCAN, field gradients, RbF, 2 atoms, 600 eV, 7×7×7 k-points: 0.70 min on 16 virtual CPU cores (Intel(R) Xeon(R) Processor @ 2.80GHz)
VASP, LAK, field gradients, RbF, 2 atoms, 600 eV, 7×7×7 k-points: 0.30 min on 16 virtual CPU cores (AMD EPYC)
```

## Warnings and later runs

These are from the report's output for this calculation, and apply here too.

Warning: VASP freezes the atoms' inner shells, so their response is missing from its field gradients, and from their ±. In tests with a second program, our DFT code, freezing them usually left the gradients too small at Ag, often by more than such a ±. Any quadrupole coupling, splitting or resonance there would share that error.

Further known sources of error: the PAW files or their frozen cores.
